# Isotope shifts of the vibrations: Hf8GaMo4, polymorph F3

Hf8GaMo4 is treated as an alloy, with no charges.

The state of this polymorph that was run is F3-1.

The modes are from r²SCAN+rVV10, in our DFT code. The log of the vibrations tells of the occupations.

Changing an isotope changes the masses and leaves the force constants alone, so the shifts show which atoms each line belongs to. The dynamical matrix was built again from the force constants that were calculated for the vibrations at Γ, with each of the elements below in turn given another mass, and modes were paired by the overlap of their eigenvectors. A star marks a pair whose squared overlap is under 0.7, where the new mass mixes neighbouring modes and the shift means little. The masses are physical constants.

| Element | Usual mass (amu) | Substituted mass (amu) |
| --- | --- | --- |
| Ga | 69.723 | 70.925 |
| Mo | 95.950 | 99.907 |

| cm⁻¹ | Symmetry | Ga's share (%), and shift with ⁷¹Ga (cm⁻¹) | Mo's share (%), and shift with ¹⁰⁰Mo (cm⁻¹) |
| --- | --- | --- | --- |
| 33.4 | A | 2, -0.01 | 10, -0.07 |
| 42.6 | A | 6, -0.02 | 14, -0.12 |
| 50.1 | A | 0, 0.00 | 2, -0.02 |
| 54.7 | A | 3, -0.02 | 19, -0.21 |
| 78.3 | A | 8, -0.06 | 31, -0.50 |
| 95.9 | A | 4, -0.04 | 8, -0.15 |
| 100.9 | A | 3, -0.03 | 3, -0.07 |
| 101.9 | A | 1, -0.01 | 13, -0.27 |
| 105.3 | A | 1, -0.01 | 3, -0.06 |
| 107.4 | A | 2, -0.02 | 2, -0.04 |
| 109.8 | A | 1, -0.01 | 6, -0.14 |
| 113.1 | A | 6, -0.06 | 11, -0.27 |
| 113.8 | A | 2, -0.02 | 3, -0.07 |
| 117.9 | A | 5, -0.05 | 6, -0.14 |
| 120.5 | A | 0, 0.00 | 4, -0.11 |
| 123.0 | A | 1, -0.01 | 5, -0.12 |
| 127.8 | A | 0, 0.00 | 2, -0.07 |
| 129.5 | A | 5, -0.05 | 10, -0.48 |
| 131.5 | A | 0, 0.00 | 50, -1.12 |
| 136.0 | A | 0, 0.00 | 59, -1.65 |
| 136.6 | A | 1, -0.01 | 44, -1.13 |
| 141.4 | A | 11, -0.13 | 27, -0.75 |
| 143.2 | A | 1, -0.01 | 2, -0.06 |
| 150.5 | A | 9, -0.12 | 38, -1.13 |
| 175.0 | A | 1, -0.02 | 32, -1.43 |
| 177.8 | A | 10, -0.17 | 50, -1.65 |
| 182.0 | A | 15, -0.24 | 39, -1.32 |
| 187.3 | A | 5, -0.08 | 93, -3.53 |
| 192.7 | A | 43, -0.68 | 33, -1.27 |
| 197.3 | A | 0, 0.00 | 99, -3.90 |
| 197.8 | A | 1, -0.01 | 97, -3.72 |
| 215.0 | A | 0, 0.00 | 95, -4.08 |
| 217.1 | A | 0, 0.00 | 95, -4.13 |
| 227.7 | A | 74, -1.43 | 2, -0.08 |
| 271.7 | A | 0, -0.01 | 99, -5.41 |
| 274.2 | A | 66, -1.52 | 32, -1.73 |

For a small change of mass, or a mode that the element dominates, and unless the mode mixes with a near one of its own symmetry, a shift is close to ω[√(1 − s(1 − m/m′)) − 1], where m and m′ are the two masses and s is the element's share of the kinetic energy. That is exact for a diatomic molecule, and for any mode to first order in the change of mass. For the mode at 272 cm⁻¹ (A) with ¹⁰⁰Mo that is 271.7 × [√(1 − 0.994 × 0.0396) − 1] = -5.40 cm⁻¹, against -5.41 from the whole matrix. The shifts are harmonic, and leave out the change of volume and the disorder of a mixture of isotopes.

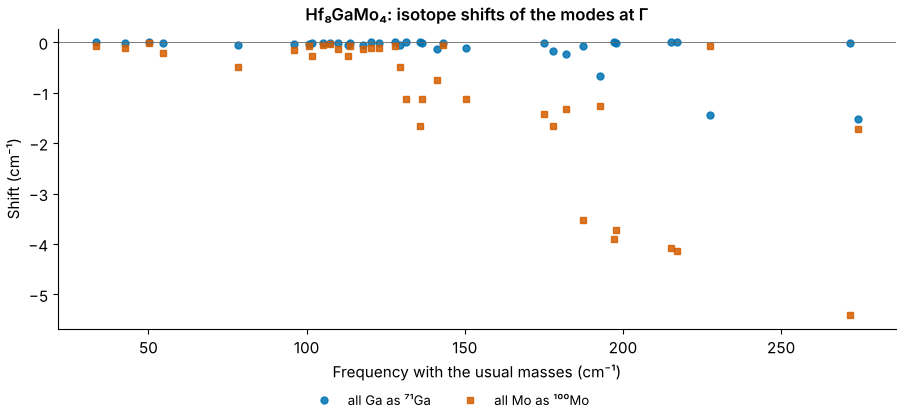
How far each real mode at Γ of polymorph F3 of Hf8GaMo4 moves when all atoms of one element are given another isotope's mass.
